# Isotope shifts of the vibrations: Pd2SCl6, polymorph S2

The nominal charges in Pd2SCl6 are Pd +4, S -2 and Cl -1.

The modes are from r²SCAN+rVV10, in our DFT code.

Changing an isotope changes the masses and leaves the force constants alone, so the shifts show which atoms each line belongs to. The dynamical matrix was built again from the force constants that were calculated for the vibrations at Γ, with each of the elements below in turn given another mass, and modes were paired by the overlap of their eigenvectors. A star marks a pair whose squared overlap is under 0.7, where the new mass mixes neighbouring modes and the shift means little. The masses are physical constants.

| Element | Usual mass (amu) | Substituted mass (amu) |
| --- | --- | --- |
| S | 32.060 | 33.968 |
| Cl | 35.450 | 36.966 |

| cm⁻¹ | Symmetry | S's share (%), and shift with ³⁴S (cm⁻¹) | Cl's share (%), and shift with ³⁷Cl (cm⁻¹) |
| --- | --- | --- | --- |
| 35.9 | Ag | 13, -0.14 | 76, -0.57 |
| 36.3 | Au | 2, -0.02 | 91, -0.69 |
| 37.6 | Ag | 8, -0.09 | 71, -0.56 |
| 46.9 | Ag | 6, -0.09 | 74, -0.73 |
| 50.6 | Au | 7, -0.11 | 66, -0.70 |
| 61.5 | Ag | 1, -0.02 | 73, -0.93 |
| 63.2 | Au | 12, -0.22 | 56, -0.74 |
| 72.2 | Ag | 20, -0.42 | 66, -1.00 |
| 86.9 | Au | 3, -0.07 | 49, -0.90 |
| 87.4 | Ag | 4, -0.10 | 81, -1.49 |
| 90.0 | Au | 3, -0.07 | 67, -1.27 |
| 93.7 | Au | 2, -0.06 | 56, -1.10 |
| 98.1 | Ag | 1, -0.04 | 57, -1.15 |
| 101.9 | Au | 0, -0.01 | 37, -0.79 |
| 110.8 | Au | 3, -0.10 | 43, -0.99 |
| 117.6 | Au | 4, -0.14 | 67, -1.66 |
| 118.1 | Ag | 0, 0.00 | 100, -2.43 |
| 127.7 | Ag | 5, -0.18 | 80, -2.12 |
| 132.4 | Au | 1, -0.04 | 55, -1.50 |
| 137.9 | Au | 2, -0.08 | 81, -2.32 |
| 138.4 | Ag | 1, -0.04 | 99, -2.83 |
| 145.8 | Au | 1, -0.03 | 60, -1.84 |
| 147.2 | Ag | 5, -0.24 | 76, -2.32 |
| 163.2 | Ag | 4, -0.19 | 81, -2.75 |
| 163.4 | Au | 7, -0.35 | 62, -2.10 |
| 165.7 | Au | 11, -0.49 | 67, -2.29 |
| 167.5 | Ag | 9, -0.44 | 72, -2.46 |
| 174.9 | Au | 1, -0.03 | 77, -2.79 |
| 184.8 | Au | 0, -0.01 | 79, -3.00 |
| 223.0 | Ag | 22, -1.41 | 76, -3.54 |
| 229.7 | Au | 23, -1.56 | 71, -3.40 |
| 235.9 | Ag | 1, -0.04 | 96, -4.70 |
| 270.4 | Ag | 2, -0.20 | 84, -4.70 |
| 272.9 | Ag | 1, -0.06 | 96, -5.43 |
| 280.4 | Au | 1, -0.06 | 76, -4.42 |
| 284.2 | Ag | 2, -0.18 | 95, -5.58 |
| 287.4 | Au | 6, -0.58 | 87, -5.20 |
| 301.9 | Ag | 2, -0.16 | 92, -5.81 |
| 304.3 | Au | 2, -0.23 | 63, -3.93 |
| 309.5 | Ag | 2, -0.18 | 97, -6.24 |
| 317.6 | Au | 9, -1.05 | 57, -3.82 |
| 322.2 | Au | 0, 0.00 | 63, -4.17 |
| 328.7 | Ag | 25, -2.70 | 52, -3.56 |
| 329.2 | Au | 15, -1.47 | 60, -4.03 |
| 336.1 | Au | 1, -0.13 | 62, -4.29 |
| 363.7 | Ag | 52, -4.91 | 23, -1.59 |
| 364.0 | Au | 49, -4.69 | 25, -1.76 |
| 441.6 | Au | 56, -7.01 | 44, -3.96 |
| 451.2 | Ag | 57, -7.27 | 43, -3.99 |
| 471.7 | Au | 58, -7.72 | 42, -4.03 |
| 475.2 | Ag | 57, -7.66 | 43, -4.15 |

For a small change of mass, or a mode that the element dominates, and unless the mode mixes with a near one of its own symmetry, a shift is close to ω[√(1 − s(1 − m/m′)) − 1], where m and m′ are the two masses and s is the element's share of the kinetic energy. That is exact for a diatomic molecule, and for any mode to first order in the change of mass. For the mode at 472 cm⁻¹ (Au) with ³⁴S that is 471.7 × [√(1 − 0.580 × 0.0562) − 1] = -7.75 cm⁻¹, against -7.72 from the whole matrix. The shifts are harmonic, and leave out the change of volume and the disorder of a mixture of isotopes.

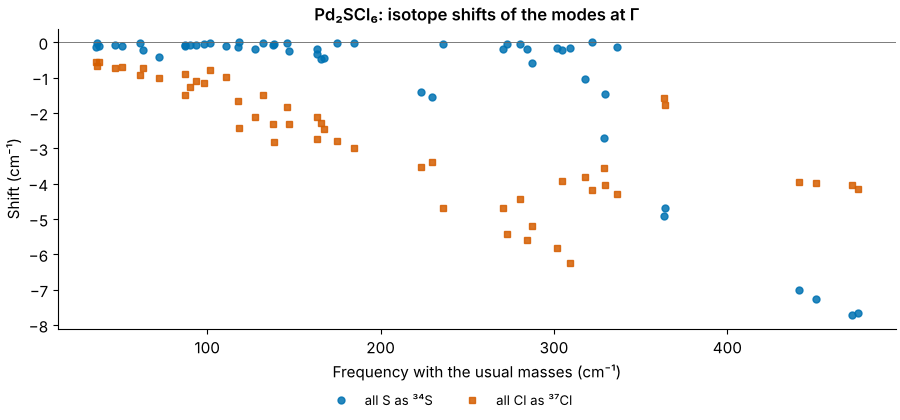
How far each real mode at Γ of polymorph S2 of Pd2SCl6 moves when all atoms of one element are given another isotope's mass.
